# Phonon polaritons: Ge2Bi3Sb3F32, polymorph F2

The nominal charges in Ge2Bi3Sb3F32 are Ge +4, Bi +3, Sb +5 and F -1.

The state of this polymorph that was run is F2-1.

The modes are from r²SCAN+rVV10, and the response to a field from r²SCAN, in our DFT code.

Light and a polar vibration of the same frequency mix into a phonon polariton. Its wave vector is k = 2πν√ε(ν), where ε(ν) is ε∞ plus each mode's S/(ν₀² − ν²). The strengths S follow from the Born charges and the modes, and are printed in the log of the infrared spectrum.

With ε∞ of 2.357, 2.313 and 2.414 along x, y and z, and without damping, these give the following. A dash marks a negative permittivity, at which no wave travels. Only the diagonal is used, which is approximate in a crystal of this low symmetry.

| cm⁻¹ | ε xx | ε yy | ε zz | k/2π along x, y, z's fields (cm⁻¹) |
| --- | --- | --- | --- | --- |
| 10.4 | 10.12 | 8.10 | 12.05 | 33 30 36 |
| 20.4 | 10.60 | 8.34 | 12.62 | 66 59 72 |
| 30.4 | 22.54 | 9.93 | 19.00 | 144 96 133 |
| 40.4 | 11.69 | 9.06 | 17.03 | 138 122 167 |
| 50.4 | 10.23 | 4.80 | 5.78 | 161 110 121 |
| 60.4 | 14.82 | 6.58 | 17.52 | 232 155 253 |
| 70.4 | 3.75 | 9.32 | -16.04 | 136 215 – |
| 80.4 | 29.47 | 47.99 | 44.61 | 436 557 537 |
| 90.4 | -14.26 | 12.75 | 2.61 | – 323 146 |
| 100.4 | 5.43 | 0.50 | -1.30 | 234 71 – |
| 110.4 | 1.54 | 11.17 | 7.74 | 137 369 307 |
| 120.4 | -23.43 | -9.03 | 11.93 | – – 416 |
| 130.4 | -0.23 | 1.45 | 21.34 | – 157 602 |
| 140.4 | 0.06 | 0.25 | -8.90 | 36 70 – |
| 150.4 | 26.43 | 2.47 | 6.67 | 773 236 389 |
| 160.4 | 0.48 | 6.02 | 1.01 | 111 393 161 |
| 170.4 | 10.76 | 5.25 | 8.03 | 559 390 483 |
| 180.4 | -1.06 | 3.32 | 0.88 | – 329 169 |
| 190.4 | 1.46 | 2.97 | -1.31 | 230 328 – |
| 200.4 | 2.77 | 2.21 | 0.72 | 333 298 170 |
| 210.4 | 1.44 | 10.49 | 3.73 | 252 681 406 |
| 220.4 | 1.20 | 2.00 | 6.75 | 241 311 573 |
| 230.4 | 4.39 | 6.70 | 4.13 | 483 596 468 |
| 240.4 | 2.97 | 4.68 | 6.95 | 414 520 634 |
| 250.4 | 4.33 | 9.40 | 11.05 | 521 768 832 |
| 260.4 | 7.32 | -17.30 | 30.60 | 704 – 1440 |
| 270.4 | 10.05 | -2.50 | 1.78 | 857 – 360 |
| 280.4 | -3.15 | -18.26 | -1.10 | – – – |
| 290.4 | -6.20 | 1.69 | -1.52 | – 377 – |
| 300.4 | 15.73 | 8.66 | 5.33 | 1191 884 693 |
| 310.4 | 6.60 | 19.47 | 41.06 | 797 1370 1989 |
| 320.4 | 2.03 | -2.29 | 4.31 | 456 – 665 |
| 330.4 | 9.94 | -0.37 | 6.09 | 1042 – 816 |
| 340.4 | -3.59 | 0.71 | -18.27 | – 287 – |
| 350.4 | 13.18 | 16.12 | 17.24 | 1272 1407 1455 |
| 360.4 | 2.15 | 3.66 | 0.76 | 529 689 313 |
| 370.4 | 1.51 | -5.22 | -9.82 | 454 – – |
| 380.4 | 6.97 | 0.99 | 3.40 | 1004 378 701 |
| 390.4 | 1.09 | 1.92 | -3.40 | 408 541 – |
| 400.4 | 5.37 | 4.20 | -1.06 | 928 821 – |
| 410.4 | -0.86 | -0.15 | -0.20 | – – – |
| 420.4 | 1.70 | 1.57 | 0.40 | 548 527 268 |
| 430.4 | 2.99 | 2.64 | 0.92 | 745 699 413 |
| 440.4 | 2.04 | 0.66 | 0.96 | 629 359 431 |
| 450.4 | 3.75 | 2.17 | 1.77 | 872 663 599 |
| 460.4 | 9.44 | 2.36 | 2.05 | 1415 707 659 |
| 470.4 | 2.71 | 2.57 | 1.86 | 774 754 642 |
| 480.4 | 7.50 | 2.95 | 2.47 | 1315 825 756 |
| 490.4 | -1.45 | 3.41 | 0.84 | – 906 450 |
| 500.4 | 3.60 | 5.16 | 2.54 | 949 1137 798 |
| 510.4 | 5.45 | 7.76 | 4.28 | 1191 1422 1056 |
| 520.4 | 12.21 | 4.54 | 7.79 | 1818 1109 1452 |
| 530.4 | -6.70 | 4.31 | 1.67 | – 1101 686 |
| 540.4 | -6.51 | 4.95 | 4.24 | – 1202 1112 |
| 550.4 | -2.85 | -5.38 | -4.06 | – – – |
| 560.4 | -0.50 | 2.55 | -2.50 | – 894 – |
| 570.4 | 0.61 | -99.86 | -24.90 | 446 – – |
| 580.4 | 3.45 | 0.56 | 1.77 | 1078 434 771 |
| 590.4 | -818.21 | -0.90 | -4.18 | – – – |
| 600.4 | -1.65 | 3.54 | 4.57 | – 1130 1283 |
| 610.4 | 2.01 | 123.97 | 60.56 | 865 6796 4750 |
| 620.4 | -0.49 | -1.10 | 1.83 | – – 840 |
| 630.4 | 0.19 | 0.05 | 1.16 | 274 137 679 |
| 640.4 | 0.43 | 0.81 | 1.83 | 419 577 867 |
| 650.4 | 0.79 | 1.65 | 3.09 | 579 835 1143 |
| 660.4 | 0.51 | -1.28 | -4.13 | 472 – – |
| 670.4 | 1.13 | 1.17 | 1.08 | 714 724 695 |
| 680.4 | 1.59 | 1.96 | 2.41 | 859 953 1057 |
| 690.4 | -31.09 | -8.57 | -63.70 | – – – |
| 700.4 | -5.30 | -5.47 | -2.27 | – – – |
| 710.4 | 0.98 | 0.15 | 1.72 | 702 276 931 |
| 720.4 | 0.52 | 0.91 | 0.42 | 518 687 470 |
| 730.4 | 0.83 | 1.70 | 1.08 | 666 952 760 |
| 740.4 | 0.99 | 0.05 | 0.53 | 738 165 540 |
| 750.4 | 1.11 | 0.89 | 0.99 | 790 707 745 |
| 760.4 | 1.20 | 1.11 | 1.15 | 832 801 815 |
| 770.4 | 1.27 | 1.24 | 1.26 | 868 856 865 |
| 780.4 | 1.33 | 1.33 | 1.34 | 901 899 905 |
| 790.4 | 1.39 | 1.40 | 1.41 | 931 935 940 |
| 800.4 | 1.43 | 1.46 | 1.47 | 958 966 971 |
| 810.4 | 1.48 | 1.51 | 1.52 | 985 995 1000 |
| 820.4 | 1.52 | 1.55 | 1.57 | 1010 1022 1027 |
| 830.4 | 1.55 | 1.59 | 1.61 | 1034 1047 1053 |
| 840.4 | 1.58 | 1.63 | 1.64 | 1057 1071 1077 |
| 850.4 | 1.61 | 1.66 | 1.68 | 1080 1094 1101 |
| 860.4 | 1.64 | 1.68 | 1.71 | 1102 1117 1124 |
| 870.4 | 1.67 | 1.71 | 1.73 | 1123 1138 1146 |
| 880.4 | 1.69 | 1.73 | 1.76 | 1145 1159 1167 |
| 890.4 | 1.71 | 1.76 | 1.78 | 1165 1180 1189 |
| 900.4 | 1.73 | 1.78 | 1.80 | 1186 1200 1209 |
| 910.4 | 1.75 | 1.80 | 1.82 | 1206 1220 1230 |
| 920.4 | 1.77 | 1.81 | 1.84 | 1226 1240 1250 |

Where some of the whole tensor's principal values are negative and others positive the crystal is hyperbolic, and guides light on cones. These are the ranges over which the number of negative values stays the same, leaving out those narrower than 3 cm⁻¹:

| From (cm⁻¹) | To (cm⁻¹) | Signs |
| --- | --- | --- |
| 67 | 70 | one principal value negative |
| 84 | 90 | one principal value negative |
| 96 | 99 | one principal value negative |
| 100 | 103 | one principal value negative |
| 112 | 116 | one principal value negative |
| 125 | 129 | one principal value negative |
| 140 | 145 | one principal value negative |
| 152 | 155 | one principal value negative |
| 155 | 158 | two negative |
| 158 | 162 | one principal value negative |
| 163 | 167 | one principal value negative |
| 167 | 171 | one principal value negative |
| 174 | 178 | one principal value negative |
| 180 | 184 | one principal value negative |
| 218 | 222 | one principal value negative |
| 269 | 274 | one principal value negative |
| 276 | 280 | two negative |
| 319 | 324 | one principal value negative |
| 332 | 335 | two negative |
| 335 | 338 | one principal value negative |
| 341 | 351 | one principal value negative |
| 356 | 363 | one principal value negative |
| 368 | 375 | two negative |
| 376 | 382 | one principal value negative |
| 384 | 405 | one principal value negative |
| 405 | 410 | two negative |
| 410 | 420 | one principal value negative |
| 436 | 441 | one principal value negative |
| 463 | 466 | one principal value negative |
| 488 | 493 | one principal value negative |
| 523 | 527 | one principal value negative |
| 528 | 533 | one principal value negative |
| 535 | 546 | one principal value negative |
| 550 | 556 | two negative |
| 561 | 564 | one principal value negative |
| 570 | 581 | one principal value negative |
| 590 | 599 | two negative |
| 604 | 611 | two negative |
| 617 | 621 | two negative |
| 624 | 631 | one principal value negative |
| 632 | 638 | one principal value negative |
| 658 | 667 | one principal value negative |
| 690 | 698 | one principal value negative |
| 700 | 705 | two negative |
| 706 | 709 | two negative |
| 709 | 712 | one principal value negative |
| 713 | 718 | one principal value negative |
| 736 | 742 | one principal value negative |

A flat face binds a surface polariton near where ε rises through −1, and a small sphere resonates where it rises through −2. Taking each axis as if it were isotropic, and leaving out crossings that lie within 1 cm⁻¹ of a mode with strength along that axis:

| Axis | ε = −1 (cm⁻¹) | ε = −2 (cm⁻¹) |
| --- | --- | --- |
| x | 97, 110, 126, 140, 153, 159, 169, 181, 220, 235, 299, 316, 335, 343, 352, 387, 410, 437, 465, 486, 491, 531, 545, 556, 609, 614, 703, 713 | 97, 109, 140, 153, 159, 169, 178, 219, 235, 291, 316, 335, 341, 387, 409, 465, 486, 490, 531, 544, 552, 600, 607, 702 |
| y | 67, 85, 96, 115, 123, 126, 164, 174, 198, 235, 263, 272, 277, 322, 330, 374, 409, 438, 513, 536, 553, 577, 615, 624, 661, 695, 702, 707, 738 | 85, 115, 123, 126, 137, 164, 235, 262, 271, 321, 372, 408, 438, 536, 552, 576, 589, 615, 620, 660, 694, 701, 738 |
| z | 72, 89, 96, 100, 126, 146, 159, 166, 175, 186, 199, 223, 270, 315, 327, 347, 352, 359, 377, 401, 489, 552, 561, 573, 614, 663, 701, 714 | 72, 88, 96, 126, 159, 165, 174, 186, 199, 315, 326, 346, 359, 375, 395, 526, 551, 561, 572, 589, 614, 662, 697, 713 |

With a break of under 0.5 cm⁻¹ taken as none, the widest band in which ε is under −1 is 590.4–602.1 cm⁻¹ along x, 313.3–322.3 cm⁻¹ along y and 383.5–400.8 cm⁻¹ along z. Such a band can end within 1 cm⁻¹ of a mode, and so at a crossing that the table leaves out.

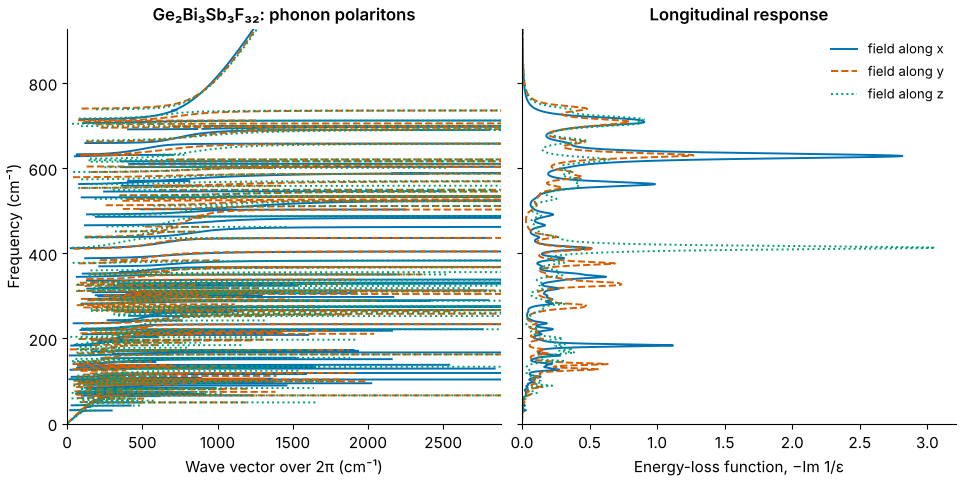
Left: the dispersion of light in polymorph F2 of Ge2Bi3Sb3F32, without damping, for a field along each Cartesian axis. No wave travels where a curve is missing. Right: the energy-loss function with the assumed widths, which peaks at the longitudinal frequencies.

The widest ranges over which it is hyperbolic without a break, on a grid with steps of 0.15 cm⁻¹, are 384–420, 319–354 and 535–564 cm⁻¹.
